# Growing a film: the amorphous limit and substrates: K2AgPb3AuO6, polymorph F3

The nominal charges in K2AgPb3AuO6 are K +1, Ag +1, Pb +2, Au +3 and O -2.

Five copies of S1, of 104 atoms each, were melted in the learned potential at 2500 K, which is superheated and no melting point, and held there for 8 ps. Each liquid was relaxed as it stood, and also cooled from 1875 to 500 K at 43 K/ps and then relaxed.

To melt it, the crystal was expanded and heated in steps. The slowest element's mean square displacement in each step, as the median of the five, and then in each held liquid over its second half:
```
1200 K  0.52 Å²
1600 K  1.40 Å²
2000 K  3.16 Å²
2500 K  8.17 Å²
in the liquids: 9.8 13.4 6.5 13.5 17.5 Å²
```

Energies in meV/atom at 0 K. Strongest Bragg peak (S1 has 0.90; above 0.5 not counted as a glass). Share of the nominal anions bonded to another one.
```
melt  quench   E - E(S1)  V/V(S1)  Bragg peak  paired anions
   1  at once     +182.2     1.14        0.16           0.21
   2  at once     +176.9     1.16        0.21           0.17
   3  at once     +201.0     1.13        0.14           0.29
   4  at once     +145.7     1.09        0.16           0.08
   5  at once     +186.1     1.14        0.15           0.17
   1  cooled      +156.6     1.17        0.17           0.21
   2  cooled      +140.6     1.14        0.24           0.17
   3  cooled      +144.1     1.20        0.18           0.17
   4  cooled      +120.3     1.12        0.20           0.08
   5  cooled      +159.3     1.18        0.18           0.17
at once: 5 glasses, lowest +145.7, mean +178.4, standard deviation 20.3
cooled: 5 glasses, lowest +120.3, mean +144.2, standard deviation 15.5
```

The samples are small and were cooled in picoseconds, so a real amorphous film would lie lower, and the limit is an upper bound. The standard deviation is between melts, and leaves out the error of the potential. Only lattices were compared, with nothing calculated of the interface or of reactions at it. Matches in large cells often arise by chance. The glasses have more bonds between anions than the crystal, so they aren't quite the same compound in another arrangement.

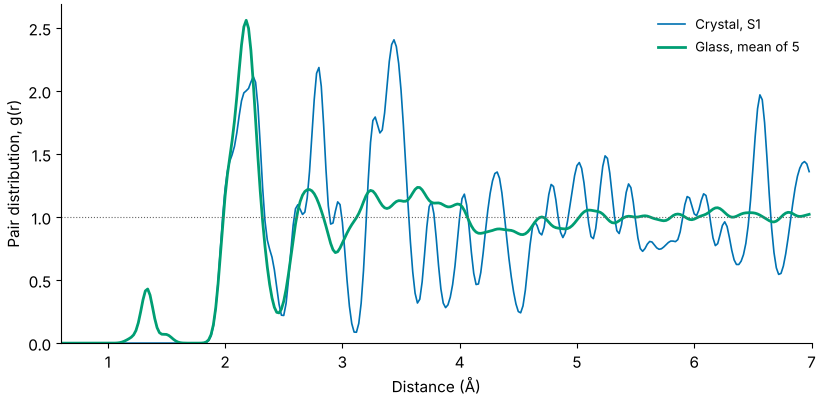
The pair distribution of all atoms in S1 and in the cooled glasses, broadened by 0.05 Å.

Each close polymorph's matches follow. Planes are indexed in the conventional cell on the first line, and a positive strain stretches the film.

```
F3: C2/m, a b c 6.581 12.245 5.955, angles 90.0 99.9 90.0, from DFT, at this ordering's positions with shared sites taken as one
substrate  face        film plane  cells, film:substrate  area (Å²)  film's strains (%)
MgF2       (1 1 0)     (0 0 1)                       2:4       78.8  -1.02 -1.26
Al2O3      (1 1 -2 0)  (1 1 -1)                      2:3      106.6  +0.72 -0.30
SrTiO3     (0 0 1)     (1 1 -1)                      2:7      106.3  +1.12 -0.99
NaCl       (0 0 1)     (1 1 -1)                      2:7      107.9  +1.85 -0.27
GaP        (0 0 1)     (1 1 -1)                      2:7      103.5  -0.21 -2.29
Si         (0 0 1)     (1 1 -1)                      2:7      103.4  -0.29 -2.37
substrates that match: 10 of 29, the first 6 shown
```

```
F2: P-1, a b c 5.971 7.023 11.769, angles 83.2 88.1 86.6, from DFT, at this ordering's positions with shared sites taken as one
substrate  face        film plane  cells, film:substrate  area (Å²)  film's strains (%)
MgO        (0 0 1)     (0 1 0)                       1:8       70.1  +1.75 -1.89
InP        (0 0 1)     (0 1 0)                       1:4       69.3  +1.17 -2.46
TiO2       (1 1 0)     (0 1 1)                       1:4       76.5  -0.09 -1.15
MgF2       (1 1 0)     (0 1 1)                       1:4       78.8  +1.50 +0.16
substrates that match: 4 of 29
```

Those substrates' conventional cells, in Å, as relaxed in r²SCAN+rVV10:
```
MgF2     P4_2/mnm  4.595 4.595 3.030
Al2O3    R-3c      4.750 4.750 12.962
SrTiO3   Pm-3m     3.897 3.897 3.897
NaCl     Fm-3m     5.551 5.551 5.551
GaP      F-43m     5.439 5.439 5.439
Si       Fd-3m     5.434 5.434 5.434
MgO      Fm-3m     4.187 4.187 4.187
InP      F-43m     5.887 5.887 5.887
TiO2     P4_2/mnm  4.583 4.583 2.951
```
